# Growing a film: the amorphous limit and substrates: CeV3SbF20, polymorph S1

The nominal charges in CeV3SbF20 are Ce +3, V +4, Sb +5 and F -1.

Five copies of S1, of 100 atoms each, were melted in the learned potential at 2000 K, which is superheated and no melting point, and held there for 8 ps. Each liquid was relaxed as it stood, and also cooled from 1500 to 400 K at 34.4 K/ps and then relaxed.

To melt it, the crystal was expanded and heated in steps. The slowest element's mean square displacement in each step, as the median of the five, and then in each held liquid over its second half:
```
1200 K  0.77 Å²
1600 K  3.44 Å²
2000 K  7.67 Å²
in the liquids: 9.6 11.8 7.8 7.9 13.3 Å²
```

Energies in meV/atom at 0 K. Strongest Bragg peak (S1 has 0.81; above 0.5 not counted as a glass). Share of the nominal anions bonded to another one.
```
melt  quench   E - E(S1)  V/V(S1)  Bragg peak  paired anions
   1  at once      +70.9     1.13        0.12           0.00
   2  at once      +49.0     1.21        0.16           0.00
   3  at once      +54.0     1.13        0.11           0.00
   4  at once      +49.9     1.10        0.13           0.00
   5  at once      +63.4     1.03        0.12           0.00
   1  cooled       +39.4     1.18        0.12           0.00
   2  cooled       +27.7     1.25        0.10           0.00
   3  cooled       +42.8     1.19        0.15           0.00
   4  cooled       +35.3     1.21        0.11           0.00
   5  cooled       +39.4     1.22        0.11           0.00
at once: 5 glasses, lowest +49.0, mean +57.4, standard deviation 9.4
cooled: 5 glasses, lowest +27.7, mean +36.9, standard deviation 5.8
```

The samples are small and were cooled in picoseconds, so a real amorphous film would lie lower, and the limit is an upper bound. The standard deviation is between melts, and leaves out the error of the potential. Only lattices were compared, with nothing calculated of the interface or of reactions at it. Matches in large cells often arise by chance.

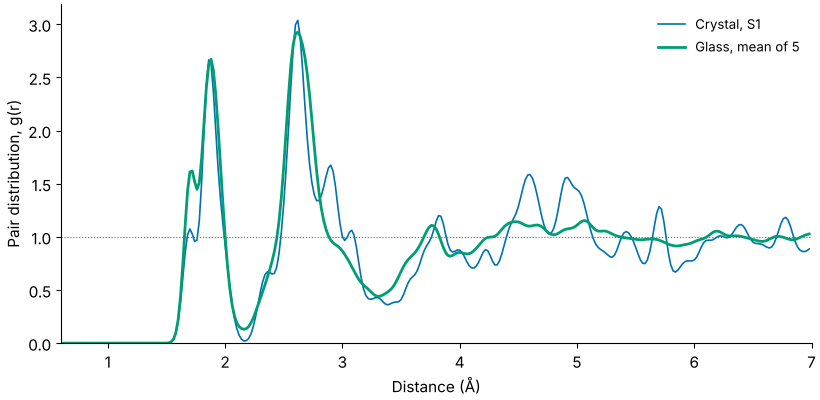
The pair distribution of all atoms in S1 and in the cooled glasses, broadened by 0.05 Å.

Each close polymorph's matches follow. Planes are indexed in the conventional cell on the first line, and a positive strain stretches the film.

```
S1: P1, a b c 5.701 7.595 8.982, angles 72.6 80.6 68.3, from DFT
substrate  face        film plane  cells, film:substrate  area (Å²)  film's strains (%)
Cu         (1 1 1)     (1 0 0)                      1:12       65.9  +2.08 -0.86
MgO        (1 1 1)     (1 1 0)                       1:9       68.3  +2.74 -1.38
LiF        (0 0 1)     (0 0 1)                      2:10       79.1  -0.29 -1.42
Pt         (1 1 1)     (0 0 1)                      2:12       80.2  +2.30 -2.57
ZnO        (0 0 0 1)   (0 1 0)                      2:11       99.4  +0.28 -1.87
NaCl       (0 0 1)     (0 1 1)                       2:7      107.9  -0.63 -2.71
substrates that match: 10 of 29, the first 6 shown
```

```
F1: P1, a b c 5.479 9.684 13.346, angles 83.8 83.1 80.5, from DFT, at this ordering's positions with shared sites taken as one
substrate  face        film plane  cells, film:substrate  area (Å²)  film's strains (%)
SrTiO3     (1 1 0)     (0 1 1)                       1:4       85.9  +0.59 -0.22
GaP        (1 1 0)     (0 1 1)                       1:4       83.7  -0.73 -1.52
Si         (1 1 0)     (0 1 1)                       1:4       83.5  -0.81 -1.61
AlN        (0 0 0 1)   (0 1 1)                      1:10       83.3  -0.73 -1.96
CaF2       (1 1 0)     (0 1 1)                       1:4       82.9  -1.21 -2.00
LaAlO3     (0 1 -1 2)  (0 1 1)                       1:3       85.8  +2.59 -2.33
substrates that match: 10 of 29, the first 6 shown
```

```
S6: Pc, a b c 8.465 5.316 15.709, angles 90.0 106.0 90.0, from DFT
substrate  face        film plane  cells, film:substrate  area (Å²)  film's strains (%)
AlN        (0 0 0 1)   (1 0 -1)                     1:10       83.3  +1.05 -0.92
SiC        (0 0 0 1)   (1 0 -1)                     1:10       81.8  +0.16 -1.79
LaAlO3     (0 1 -1 2)  (1 0 0)                       1:3       85.8  +2.03 +0.67
CaF2       (1 1 0)     (1 0 -1)                      1:4       82.9  +1.82 -2.18
Si         (1 1 0)     (1 0 -1)                      1:4       83.5  +2.23 -1.79
GaP        (1 1 0)     (1 0 -1)                      1:4       83.7  +2.32 -1.70
substrates that match: 6 of 29
```

```
F2: P-1, a b c 6.615 9.860 11.114, angles 96.9 90.0 98.8, from DFT, at this ordering's positions with shared sites taken as one
substrate  face        film plane  cells, film:substrate  area (Å²)  film's strains (%)
ZnO        (0 0 0 1)   (0 1 0)                       1:8       72.3  +0.70 -2.31
Cu         (1 1 1)     (0 1 1)                      1:19      104.3  +0.83 -0.02
MgO        (0 0 1)     (0 1 1)                      1:12      105.2  +1.77 -0.14
CaF2       (1 1 0)     (0 1 1)                       1:5      103.6  +2.31 -2.16
Si         (1 1 0)     (0 1 1)                       1:5      104.4  +2.72 -1.77
GaP        (1 1 0)     (0 1 1)                       1:5      104.6  +2.81 -1.68
substrates that match: 6 of 29
```

```
S17: Cc, a b c 19.147 5.372 15.740, angles 90.0 122.6 90.0, from DFT
substrate  face        film plane  cells, film:substrate  area (Å²)  film's strains (%)
CaF2       (0 0 1)     (2 0 -1)                      1:5       73.2  +1.72 +0.76
AlN        (0 0 0 1)   (1 0 0)                      1:10       83.3  +0.00 -1.48
LaAlO3     (0 1 -1 2)  (1 0 0)                       1:3       85.8  +1.82 -0.38
Si         (0 0 1)     (2 0 -1)                      1:5       73.8  +2.13 +1.17
GaP        (0 0 1)     (2 0 -1)                      1:5       74.0  +2.21 +1.25
SiC        (0 0 0 1)   (1 0 0)                      1:10       81.8  -0.88 -2.35
substrates that match: 8 of 29, the first 6 shown
```

```
S11: P1, a b c 5.300 10.622 13.266, angles 79.9 80.0 77.5, from DFT
substrate  face        film plane  cells, film:substrate  area (Å²)  film's strains (%)
SiC        (0 0 0 1)   (0 1 1)                      1:10       81.8  +0.46 -0.68
AlN        (0 0 0 1)   (0 1 1)                      1:10       83.3  +1.35 +0.21
CaF2       (1 1 0)     (0 1 1)                       1:4       82.9  +2.13 -1.07
Si         (1 1 0)     (0 1 1)                       1:4       83.5  +2.54 -0.67
GaP        (1 1 0)     (0 1 1)                       1:4       83.7  +2.62 -0.58
substrates that match: 5 of 29
```

```
S9: P1, a b c 8.155 8.669 11.275, angles 96.6 109.8 104.8, from DFT
substrate  face        film plane  cells, film:substrate  area (Å²)  film's strains (%)
SiC        (0 0 0 1)   (0 1 -1)                     1:12       98.2  +1.22 -0.70
AlN        (0 0 0 1)   (0 1 -1)                     1:12      100.0  +2.13 +0.18
MgF2       (1 1 0)     (1 0 0)                       1:5       98.4  +2.57 -1.15
LiF        (0 0 1)     (1 0 -1)                     1:12       94.9  +2.62 -2.65
TiO2       (1 1 0)     (1 0 0)                       1:5       95.6  +1.22 -2.70
KTaO3      (0 0 1)     (1 0 -1)                      1:6       95.1  +2.74 -2.53
substrates that match: 6 of 29
```

```
S8: P1, a b c 5.377 10.366 13.316, angles 79.4 83.1 81.6, from DFT
substrate  face        film plane  cells, film:substrate  area (Å²)  film's strains (%)
CaF2       (1 1 0)     (0 1 1)                       1:4       82.9  +0.75 -0.00
SiC        (0 0 0 1)   (0 1 1)                      1:10       81.8  +0.51 -1.02
Si         (1 1 0)     (0 1 1)                       1:4       83.5  +1.15 +0.40
GaP        (1 1 0)     (0 1 1)                       1:4       83.7  +1.24 +0.48
AlN        (0 0 0 1)   (0 1 1)                      1:10       83.3  +1.41 -0.14
SrTiO3     (1 1 0)     (0 1 1)                       1:4       85.9  +2.58 +1.82
substrates that match: 9 of 29, the first 6 shown
```

```
S10: P1, a b c 7.562 9.155 11.147, angles 76.0 72.4 79.4, from DFT
substrate  face        film plane  cells, film:substrate  area (Å²)  film's strains (%)
Cu         (1 1 1)     (1 0 1)                      1:19      104.3  +1.72 -1.32
SiC        (0 0 0 1)   (1 0 0)                      1:12       98.2  +1.58 -2.36
AlN        (0 0 0 1)   (1 0 0)                      1:12      100.0  +2.49 -1.48
substrates that match: 3 of 29
```

```
F3: P1, a b c 8.090 8.318 11.058, angles 82.3 79.0 79.2, from DFT, at this ordering's positions with shared sites taken as one
substrate  face        film plane  cells, film:substrate  area (Å²)  film's strains (%)
InP        (1 1 1)     (0 1 0)                       1:6       90.0  +2.95 -0.43
MgO        (0 0 1)     (1 0 1)                      1:12      105.2  +1.33 +0.63
substrates that match: 2 of 29
```

```
S37: P1, a b c 5.373 10.078 13.655, angles 92.7 101.3 105.4, from DFT
substrate  face        film plane  cells, film:substrate  area (Å²)  film's strains (%)
CaF2       (0 0 1)     (0 1 0)                       1:5       73.2  +1.07 +0.74
AlN        (0 0 0 1)   (0 1 -1)                     1:10       83.3  -0.02 -1.23
Si         (0 0 1)     (0 1 0)                       1:5       73.8  +1.48 +1.14
GaP        (0 0 1)     (0 1 0)                       1:5       74.0  +1.56 +1.23
LaAlO3     (0 1 -1 2)  (0 1 -1)                      1:3       85.8  +2.08 -0.40
SiC        (0 0 0 1)   (0 1 -1)                     1:10       81.8  -0.91 -2.11
substrates that match: 9 of 29, the first 6 shown
```

Those substrates' conventional cells, in Å, as relaxed in r²SCAN+rVV10:
```
Cu       Fm-3m     3.561 3.561 3.561
MgO      Fm-3m     4.187 4.187 4.187
LiF      Fm-3m     3.977 3.977 3.977
Pt       Fm-3m     3.929 3.929 3.929
ZnO      P6_3mc    3.231 3.231 5.201
NaCl     Fm-3m     5.551 5.551 5.551
SrTiO3   Pm-3m     3.897 3.897 3.897
GaP      F-43m     5.439 5.439 5.439
Si       Fd-3m     5.434 5.434 5.434
AlN      P6_3mc    3.101 3.101 4.969
CaF2     Fm-3m     5.413 5.413 5.413
LaAlO3   R-3c      5.351 5.351 13.075
SiC      P6_3mc    3.074 3.074 10.063
MgF2     P4_2/mnm  4.595 4.595 3.030
TiO2     P4_2/mnm  4.583 4.583 2.951
KTaO3    Pm-3m     3.982 3.982 3.982
InP      F-43m     5.887 5.887 5.887
```
